# Carrier masses: KSe5Br3N4O3, polymorph S44

The bands are VASP's, in r²SCAN, with a Hubbard U where the polymorph has one.

The nominal charges in KSe5Br3N4O3 are K +1, Se +4, Br -1, N -3 and O -2.

## Carrier masses of KSe5Br3N4O3 (S44)

The values are those of state S44, which stands for the polymorph.

### The bands

The cell, in Å, is the one relaxed in r²SCAN+rVV10, with 32 atoms. Tensors below are in its Cartesian frame, directions in square brackets are the nearest short multiples of its vectors, within 8°, and k-points are fractions of its reciprocal vectors.

```
    6.6420    -0.0060    -0.0338
    3.1699     9.6948    -0.0597
    1.7856     3.2053    12.7149
```

The density was found in r²SCAN without spin–orbit coupling, in VASP, with plane waves to 500 eV on a 4×3×2 mesh. rVV10, which serves the forces, is left out.

VASP printed these iterations, with the energy, its change and the residuals:

```
       N       E                     dE             d eps       ncg     rms          rms(c)
DAV:   1    -0.363424169593E+03   -0.36342E+03   -0.42001E+00  4376   0.119E+01    0.183E+00
DAV:   2    -0.363360486152E+03    0.63683E-01   -0.52261E-01  5296   0.450E+00    0.962E-01
DAV:   3    -0.363361212251E+03   -0.72610E-03   -0.10716E-01  4592   0.120E+00    0.728E-01
DAV:   4    -0.363358912998E+03    0.22993E-02   -0.27012E-02  6208   0.132E+00    0.353E-01
DAV:   5    -0.363355920522E+03    0.29925E-02   -0.10648E-02  4984   0.580E-01    0.180E-01
DAV:   6    -0.363355843687E+03    0.76835E-04   -0.48700E-03  5704   0.312E-01    0.942E-02
DAV:   7    -0.363355652864E+03    0.19082E-03   -0.50238E-04  4856   0.130E-01    0.472E-02
DAV:   8    -0.363355464117E+03    0.18875E-03   -0.34678E-04  4432   0.905E-02    0.262E-02
DAV:   9    -0.363355431797E+03    0.32320E-04   -0.18599E-04  3616   0.617E-02    0.172E-02
DAV:  10    -0.363355440773E+03   -0.89763E-05   -0.64001E-05  2136   0.472E-02    0.655E-03
DAV:  11    -0.363355448106E+03   -0.73323E-05   -0.38052E-05  2072   0.463E-02    0.313E-03
DAV:  12    -0.363355452075E+03   -0.39698E-05   -0.26163E-05  2072   0.345E-02
   1 F= -.36335545E+03 E0= -.36335545E+03  d E =-.101010E-23
```

Transport needs the bands' slopes within a few kT of each edge, which a uniform mesh smooths over where a valley is narrow. So the levels were found on an 8×6×4 mesh. No band bends sharply enough near an edge to need a finer spacing there. The mesh has 100 distinct k-points. 7 valence and 7 conduction bands come within 1.2 eV of the edges, and BoltzTraP2 fitted each by a Fourier series that reaches 104 Å in real space. The density, the levels and the fit took 1580 s on 16 CPUs (AMD EPYC).

These are the levels in eV that VASP returned at those k-points, beginning with the nearest to either edge. V1 is the highest valence level and C1 the lowest conduction level.

| k | V3 | V2 | V1 | C1 | C2 | C3 |
| --- | --- | --- | --- | --- | --- | --- |
| (0.5, 0.5, 0) | −0.4571 | −0.1631 | 0.1643 | 1.8268 | 2.1029 | 2.2886 |
| (0, 0, 0.5) | −0.4027 | −0.1670 | 0.1521 | 1.5678 | 2.1252 | 2.3213 |
| (0, 0, 0.25) | −0.4031 | −0.1695 | 0.1512 | 1.5693 | 2.1237 | 2.3150 |
| (0.5, 0.5, 0.25) | −0.4578 | −0.1636 | 0.1627 | 1.8270 | 2.0996 | 2.2887 |
| (0, 0, 0) | −0.4035 | −0.1720 | 0.1503 | 1.5708 | 2.1222 | 2.3091 |
| (0.5, 0.5, 0.5) | −0.4584 | −0.1641 | 0.1611 | 1.8271 | 2.0964 | 2.2888 |
| (0.5, 0.333, 0) | −0.4559 | −0.1583 | 0.1524 | 1.8138 | 2.1057 | 2.3064 |
| (0.5, 0.333, −0.25) | −0.4560 | −0.1595 | 0.1520 | 1.8148 | 2.1060 | 2.3047 |
| (0.5, 0.333, 0.25) | −0.4570 | −0.1585 | 0.1500 | 1.8133 | 2.1024 | 2.3073 |
| (0.5, 0.333, 0.5) | −0.4570 | −0.1597 | 0.1496 | 1.8144 | 2.1028 | 2.3054 |
| (0, 0.167, 0.5) | −0.3667 | −0.1710 | 0.1209 | 1.5837 | 2.1271 | 2.3352 |
| (0, 0.167, −0.25) | −0.3666 | −0.1732 | 0.1208 | 1.5847 | 2.1249 | 2.3325 |
| (0, 0.167, 0.25) | −0.3673 | −0.1739 | 0.1196 | 1.5848 | 2.1266 | 2.3287 |
| (0, 0.167, 0) | −0.3673 | −0.1761 | 0.1196 | 1.5857 | 2.1243 | 2.3266 |
| (0.375, 0.5, 0) | −0.4477 | −0.1698 | 0.1423 | 1.7873 | 2.0973 | 2.3183 |
| (0.375, −0.333, 0) | −0.4556 | −0.1541 | 0.1420 | 1.7667 | 2.0916 | 2.3319 |
| (0.375, 0.5, −0.25) | −0.4487 | −0.1695 | 0.1416 | 1.7872 | 2.0974 | 2.3164 |
| (0.375, −0.333, 0.25) | −0.4545 | −0.1552 | 0.1408 | 1.7680 | 2.0912 | 2.3232 |
| (0.375, −0.333, −0.25) | −0.4561 | −0.1533 | 0.1405 | 1.7669 | 2.0925 | 2.3271 |
| (0.375, 0.5, 0.25) | −0.4474 | −0.1708 | 0.1403 | 1.7884 | 2.0933 | 2.3139 |
| (0.375, 0.5, 0.5) | −0.4484 | −0.1705 | 0.1395 | 1.7883 | 2.0934 | 2.3119 |
| (0.375, −0.333, 0.5) | −0.4550 | −0.1545 | 0.1394 | 1.7682 | 2.0922 | 2.3186 |
| (0.125, 0, 0.5) | −0.4587 | −0.1350 | 0.1147 | 1.5931 | 2.1209 | 2.3160 |
| (0.125, 0, 0.25) | −0.4608 | −0.1379 | 0.1140 | 1.5941 | 2.1179 | 2.3078 |
| (0.125, 0, −0.25) | −0.4580 | −0.1356 | 0.1139 | 1.5950 | 2.1212 | 2.3134 |
| (0.125, 0, 0) | −0.4600 | −0.1385 | 0.1132 | 1.5960 | 2.1181 | 2.3054 |
| (0.125, −0.167, 0.5) | −0.4156 | −0.1330 | 0.1028 | 1.5981 | 2.1104 | 2.3333 |
| (0.125, −0.167, 0.25) | −0.4170 | −0.1357 | 0.1030 | 1.5987 | 2.1057 | 2.3355 |
| (0.125, −0.167, −0.25) | −0.4159 | −0.1342 | 0.1021 | 1.5997 | 2.1112 | 2.3263 |
| (0.125, −0.167, 0) | −0.4173 | −0.1370 | 0.1023 | 1.6003 | 2.1063 | 2.3290 |
| (0.375, 0.333, −0.25) | −0.4520 | −0.1688 | 0.1233 | 1.7799 | 2.1127 | 2.3263 |
| (0.375, 0.333, 0) | −0.4513 | −0.1686 | 0.1228 | 1.7795 | 2.1107 | 2.3285 |
| (0.5, 0.167, −0.25) | −0.4485 | −0.1417 | 0.1210 | 1.7866 | 2.1154 | 2.3310 |
| (0.375, 0.333, 0.5) | −0.4529 | −0.1698 | 0.1208 | 1.7799 | 2.1075 | 2.3238 |
| (0.375, 0.333, 0.25) | −0.4522 | −0.1696 | 0.1204 | 1.7796 | 2.1055 | 2.3264 |
| (0.5, 0.167, 0) | −0.4485 | −0.1399 | 0.1204 | 1.7856 | 2.1114 | 2.3403 |
| (0.5, 0.167, 0.5) | −0.4492 | −0.1422 | 0.1193 | 1.7865 | 2.1154 | 2.3286 |
| (0.5, 0.167, 0.25) | −0.4493 | −0.1404 | 0.1186 | 1.7854 | 2.1113 | 2.3389 |
| (0, 0.333, 0.25) | −0.2802 | −0.1809 | 0.0418 | 1.6144 | 2.1203 | 2.3603 |
| (0, 0.333, 0) | −0.2798 | −0.1832 | 0.0428 | 1.6145 | 2.1178 | 2.3697 |
| (0, 0.333, 0.5) | −0.2795 | −0.1782 | 0.0424 | 1.6145 | 2.1203 | 2.3633 |
| (0, 0.333, −0.25) | −0.2791 | −0.1805 | 0.0434 | 1.6145 | 2.1180 | 2.3729 |
| (0.375, −0.167, 0) | −0.4607 | −0.1308 | 0.1156 | 1.7370 | 2.1005 | 2.3450 |
| (0.375, −0.167, 0.25) | −0.4607 | −0.1324 | 0.1154 | 1.7371 | 2.1025 | 2.3377 |
| (0.375, −0.167, −0.25) | −0.4603 | −0.1298 | 0.1144 | 1.7378 | 2.1048 | 2.3346 |
| (0.375, −0.167, 0.5) | −0.4603 | −0.1314 | 0.1143 | 1.7379 | 2.1070 | 2.3276 |
| (0.125, 0.167, 0.5) | −0.4322 | −0.1492 | 0.0838 | 1.6178 | 2.1263 | 2.3214 |
| (0.125, 0.167, 0.25) | −0.4337 | −0.1519 | 0.0825 | 1.6183 | 2.1242 | 2.3133 |
| (0.125, 0.167, −0.25) | −0.4307 | −0.1494 | 0.0839 | 1.6188 | 2.1267 | 2.3249 |
| (0.125, 0.167, 0) | −0.4321 | −0.1521 | 0.0825 | 1.6193 | 2.1246 | 2.3161 |
| (0.125, −0.333, 0.25) | −0.3408 | −0.1485 | 0.0529 | 1.6281 | 2.0931 | 2.3626 |
| (0.125, −0.333, 0.5) | −0.3404 | −0.1461 | 0.0522 | 1.6282 | 2.0977 | 2.3493 |
| (0.125, −0.333, 0) | −0.3413 | −0.1501 | 0.0533 | 1.6283 | 2.0943 | 2.3588 |
| (0, 0.5, 0) | −0.2142 | −0.1871 | −0.0162 | 1.6284 | 2.1110 | 2.3809 |
| (0.125, −0.333, −0.25) | −0.3408 | −0.1477 | 0.0527 | 1.6284 | 2.0991 | 2.3455 |
| (0, 0.5, 0.25) | −0.2136 | −0.1850 | −0.0171 | 1.6289 | 2.1123 | 2.3718 |
| (0, 0.5, 0.5) | −0.2131 | −0.1828 | −0.0180 | 1.6294 | 2.1134 | 2.3644 |
| (0.5, 0, 0.5) | −0.4421 | −0.1275 | 0.0986 | 1.7717 | 2.1216 | 2.3324 |
| (0.5, 0, 0.25) | −0.4416 | −0.1260 | 0.0985 | 1.7712 | 2.1174 | 2.3431 |
| (0.5, 0, 0) | −0.4411 | −0.1245 | 0.0984 | 1.7707 | 2.1135 | 2.3548 |
| (0.25, −0.333, 0) | −0.4342 | −0.1450 | 0.0956 | 1.6869 | 2.0818 | 2.3438 |
| (0.25, −0.333, −0.25) | −0.4346 | −0.1433 | 0.0951 | 1.6873 | 2.0862 | 2.3314 |
| (0.25, −0.333, 0.25) | −0.4328 | −0.1449 | 0.0944 | 1.6873 | 2.0807 | 2.3413 |
| (0.375, 0.167, −0.25) | −0.4597 | −0.1394 | 0.0943 | 1.7550 | 2.1220 | 2.3402 |
| (0.25, −0.333, 0.5) | −0.4332 | −0.1433 | 0.0939 | 1.6877 | 2.0851 | 2.3293 |
| (0.375, 0.167, 0) | −0.4595 | −0.1389 | 0.0928 | 1.7545 | 2.1176 | 2.3416 |
| (0.375, 0.167, 0.5) | −0.4612 | −0.1408 | 0.0926 | 1.7542 | 2.1191 | 2.3350 |
| (0.375, 0.167, 0.25) | −0.4609 | −0.1403 | 0.0911 | 1.7537 | 2.1147 | 2.3367 |
| (0.25, −0.167, 0) | −0.4863 | −0.1143 | 0.0909 | 1.6586 | 2.0949 | 2.3353 |
| (0.25, −0.167, 0.25) | −0.4855 | −0.1145 | 0.0907 | 1.6574 | 2.0944 | 2.3386 |
| (0.25, −0.167, −0.25) | −0.4851 | −0.1121 | 0.0904 | 1.6588 | 2.1010 | 2.3262 |
| (0.25, −0.167, 0.5) | −0.4843 | −0.1123 | 0.0902 | 1.6576 | 2.1005 | 2.3295 |
| (0.125, 0.333, 0) | −0.3557 | −0.1674 | 0.0346 | 1.6473 | 2.1189 | 2.3549 |
| (0.125, 0.333, 0.25) | −0.3570 | −0.1668 | 0.0332 | 1.6474 | 2.1180 | 2.3463 |
| (0.125, 0.333, 0.5) | −0.3560 | −0.1646 | 0.0343 | 1.6477 | 2.1206 | 2.3454 |
| (0.125, 0.333, −0.25) | −0.3547 | −0.1652 | 0.0357 | 1.6477 | 2.1215 | 2.3543 |
| (0.375, 0, −0.25) | −0.4597 | −0.1147 | 0.0843 | 1.7332 | 2.1196 | 2.3352 |
| (0.375, 0, 0.5) | −0.4610 | −0.1167 | 0.0842 | 1.7323 | 2.1199 | 2.3326 |
| (0.25, 0.5, −0.25) | −0.4063 | −0.1755 | 0.0840 | 1.7133 | 2.0943 | 2.3391 |
| (0.25, 0.5, 0) | −0.4053 | −0.1768 | 0.0839 | 1.7130 | 2.0914 | 2.3476 |
| (0.375, 0, 0) | −0.4597 | −0.1149 | 0.0837 | 1.7324 | 2.1135 | 2.3433 |
| (0.375, 0, 0.25) | −0.4611 | −0.1169 | 0.0836 | 1.7315 | 2.1137 | 2.3408 |
| (0.25, 0.5, 0.25) | −0.4051 | −0.1770 | 0.0819 | 1.7140 | 2.0884 | 2.3392 |
| (0.25, 0.5, 0.5) | −0.4061 | −0.1758 | 0.0819 | 1.7144 | 2.0914 | 2.3314 |
| (0.125, 0.5, 0) | −0.3004 | −0.1705 | 0.0140 | 1.6522 | 2.1007 | 2.3691 |
| (0.125, 0.5, 0.25) | −0.3011 | −0.1688 | 0.0123 | 1.6527 | 2.0994 | 2.3622 |
| (0.125, 0.5, −0.25) | −0.2997 | −0.1688 | 0.0141 | 1.6527 | 2.1041 | 2.3567 |
| (0.125, 0.5, 0.5) | −0.3004 | −0.1671 | 0.0124 | 1.6533 | 2.1028 | 2.3514 |
| (0.25, 0, 0.5) | −0.5017 | −0.1054 | 0.0712 | 1.6565 | 2.1170 | 2.3247 |
| (0.25, 0, 0.25) | −0.5026 | −0.1075 | 0.0705 | 1.6568 | 2.1118 | 2.3232 |
| (0.25, 0, −0.25) | −0.4999 | −0.1044 | 0.0710 | 1.6582 | 2.1186 | 2.3235 |
| (0.25, 0, 0) | −0.5007 | −0.1064 | 0.0703 | 1.6584 | 2.1132 | 2.3222 |
| (0.25, 0.333, −0.25) | −0.4296 | −0.1749 | 0.0727 | 1.7091 | 2.1145 | 2.3465 |
| (0.25, 0.333, 0) | −0.4290 | −0.1761 | 0.0716 | 1.7089 | 2.1111 | 2.3472 |
| (0.25, 0.333, 0.5) | −0.4306 | −0.1756 | 0.0706 | 1.7095 | 2.1107 | 2.3361 |
| (0.25, 0.333, 0.25) | −0.4299 | −0.1768 | 0.0695 | 1.7092 | 2.1073 | 2.3379 |
| (0.25, 0.167, −0.25) | −0.4754 | −0.1364 | 0.0653 | 1.6828 | 2.1227 | 2.3332 |
| (0.25, 0.167, 0.5) | −0.4774 | −0.1375 | 0.0643 | 1.6820 | 2.1200 | 2.3265 |
| (0.25, 0.167, 0) | −0.4753 | −0.1378 | 0.0636 | 1.6830 | 2.1189 | 2.3273 |
| (0.25, 0.167, 0.25) | −0.4773 | −0.1389 | 0.0627 | 1.6822 | 2.1162 | 2.3215 |

BoltzTraP2 returned 0.1642 eV for the valence band's top and 1.5678 eV for the conduction band's bottom. Their difference is a gap of 1.404 eV, against 1.397 eV in the run that relaxed the cell, which had rVV10 and other settings. A semilocal gap is too narrow, and a hybrid functional widens it by mixing in exact exchange. In separate runs in our DFT code, the dielectric-dependent hybrid of r²SCAN made this state's gap 1.708 eV wider than r²SCAN did, so for transport the two sides were moved that much further apart. That matters only for carriers that heat excites across it, and leaves the masses as they are.

A series can swing between its points, so 36 further k-points beside the edges were calculated and kept out of the fit:

| k | V1 calculated | V1 fitted | C1 calculated | C1 fitted |
| --- | --- | --- | --- | --- |
| (−0.004, 0.007, 0.018) | 0.1502 | 0.1502 | 1.5708 | 1.5708 |
| (0.02, −0.019, 0.013) | 0.1491 | 0.1490 | 1.5714 | 1.5715 |
| (0.012, 0.047, −0.048) | 0.1470 | 0.1468 | 1.5727 | 1.5727 |
| (0.051, −0.038, −0.088) | 0.1428 | 0.1427 | 1.5747 | 1.5749 |
| (−0.004, 0.007, 0.268) | 0.1512 | 0.1512 | 1.5692 | 1.5692 |
| (0.02, −0.019, 0.263) | 0.1501 | 0.1501 | 1.5697 | 1.5698 |
| (0.012, 0.047, 0.202) | 0.1474 | 0.1472 | 1.5717 | 1.5717 |
| (0.051, −0.038, 0.162) | 0.1433 | 0.1432 | 1.5740 | 1.5741 |
| (−0.004, 0.007, −0.482) | 0.1520 | 0.1520 | 1.5678 | 1.5679 |
| (0.02, −0.019, −0.487) | 0.1508 | 0.1508 | 1.5684 | 1.5685 |
| (0.012, 0.047, 0.452) | 0.1486 | 0.1484 | 1.5699 | 1.5699 |
| (0.051, −0.038, 0.412) | 0.1444 | 0.1443 | 1.5720 | 1.5722 |
| (−0.004, 0.174, 0.268) | 0.1174 | 0.1174 | 1.5855 | 1.5856 |
| (0.02, 0.148, 0.263) | 0.1235 | 0.1231 | 1.5839 | 1.5839 |
| (0.012, 0.214, 0.202) | 0.0992 | 0.0989 | 1.5947 | 1.5947 |
| (0.051, 0.129, 0.162) | 0.1213 | 0.1202 | 1.5875 | 1.5875 |
| (−0.004, 0.174, −0.482) | 0.1186 | 0.1187 | 1.5846 | 1.5846 |
| (0.02, 0.148, −0.487) | 0.1247 | 0.1243 | 1.5829 | 1.5829 |
| (0.012, 0.214, 0.452) | 0.1002 | 0.1000 | 1.5938 | 1.5938 |
| (0.051, 0.129, 0.412) | 0.1225 | 0.1214 | 1.5860 | 1.5860 |
| (0.496, 0.341, 0.018) | 0.1529 | 0.1530 | 1.8149 | 1.8149 |
| (−0.48, 0.315, 0.013) | 0.1508 | 0.1507 | 1.8085 | 1.8085 |
| (−0.488, 0.381, −0.048) | 0.1589 | 0.1589 | 1.8192 | 1.8192 |
| (−0.449, 0.295, −0.088) | 0.1484 | 0.1481 | 1.7972 | 1.7972 |
| (0.496, −0.493, 0.018) | 0.1643 | 0.1643 | 1.8267 | 1.8267 |
| (−0.48, 0.481, 0.013) | 0.1639 | 0.1638 | 1.8253 | 1.8254 |
| (−0.488, −0.453, −0.048) | 0.1627 | 0.1627 | 1.8254 | 1.8253 |
| (−0.449, 0.462, −0.088) | 0.1608 | 0.1607 | 1.8183 | 1.8183 |
| (0.496, −0.493, 0.268) | 0.1625 | 0.1625 | 1.8270 | 1.8270 |
| (−0.48, 0.481, 0.263) | 0.1621 | 0.1620 | 1.8254 | 1.8254 |
| (−0.488, −0.453, 0.202) | 0.1620 | 0.1621 | 1.8257 | 1.8257 |
| (−0.449, 0.462, 0.162) | 0.1604 | 0.1602 | 1.8178 | 1.8177 |
| (0.496, −0.493, −0.482) | 0.1611 | 0.1611 | 1.8271 | 1.8270 |
| (−0.48, 0.481, −0.487) | 0.1606 | 0.1606 | 1.8258 | 1.8257 |
| (−0.488, −0.453, 0.452) | 0.1598 | 0.1599 | 1.8258 | 1.8258 |
| (−0.449, 0.462, 0.412) | 0.1582 | 0.1580 | 1.8183 | 1.8182 |

Over all the bands, weighted by how near each level is to its edge, the root mean square miss is 0.2 meV. The series doesn't overshoot the calculated edges.

### Valleys and band edges

A valley is a minimum of a band's distance from the gap. Minima with a barrier of under 15 meV between them count as one valley, which is placed at a point of symmetry if it holds one, and its depth is that of its lowest point. These lie within 0.3 eV of their edge. Copies are those that symmetry makes, less any that are joined in that way, and more copies or bands hold more carriers at the same energy.

| Carriers | k | Depth (eV) | Copies | Bands |
| --- | --- | --- | --- | --- |
| holes | (0.5, 0.5, 0) | 0.000 | 1 | 1 |
| holes | (0, 0, 0.5) | 0.012 | 1 | 1 |
| holes | (0.267, −0.042, −0.278) | 0.267 | 2 | 1 |
| electrons | (0, 0, 0.5) | 0.000 | 1 | 1 |

The highest valence band is 0.18 eV wide among the calculated points, and the lowest conduction band 0.26 eV.

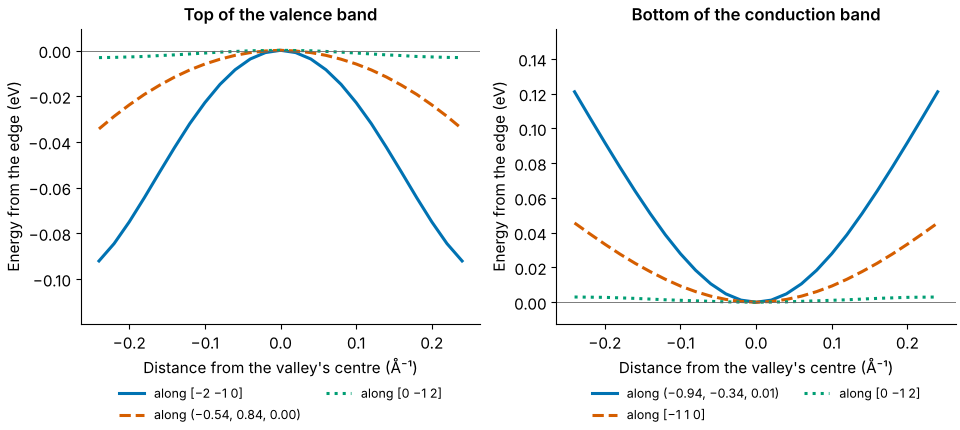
The interpolated bands of KSe5Br3N4O3 (S44) near each edge, in r²SCAN, along the three principal axes of that side's conductivity. Thick lines are the band at the edge, and thin ones any of the next three that come into view. The two panels have their own scales.

The band at the holes' edge, in eV from that edge, through k = (0.5, 0.5, 0):

| Distance (Å⁻¹) | Along [−2 −1 0] | Along (−0.54, 0.84, 0.00) | Along [0 −1 2] |
| --- | --- | --- | --- |
| −0.24 | −0.0921 | −0.0343 | −0.0031 |
| −0.22 | −0.0845 | −0.0288 | −0.0030 |
| −0.20 | −0.0750 | −0.0238 | −0.0028 |
| −0.18 | −0.0644 | −0.0192 | −0.0026 |
| −0.16 | −0.0533 | −0.0152 | −0.0022 |
| −0.14 | −0.0424 | −0.0116 | −0.0019 |
| −0.12 | −0.0320 | −0.0085 | −0.0015 |
| −0.10 | −0.0228 | −0.0059 | −0.0011 |
| −0.08 | −0.0148 | −0.0038 | −0.0007 |
| −0.06 | −0.0084 | −0.0021 | −0.0004 |
| −0.04 | −0.0037 | −0.0009 | −0.0001 |
| −0.02 | −0.0009 | −0.0002 | 0.0000 |
| 0.00 | 0.0001 | 0.0001 | 0.0001 |
| 0.02 | −0.0009 | −0.0002 | 0.0000 |
| 0.04 | −0.0037 | −0.0009 | −0.0001 |
| 0.06 | −0.0084 | −0.0021 | −0.0004 |
| 0.08 | −0.0148 | −0.0038 | −0.0007 |
| 0.10 | −0.0228 | −0.0059 | −0.0011 |
| 0.12 | −0.0320 | −0.0085 | −0.0015 |
| 0.14 | −0.0424 | −0.0116 | −0.0019 |
| 0.16 | −0.0533 | −0.0152 | −0.0022 |
| 0.18 | −0.0644 | −0.0192 | −0.0026 |
| 0.20 | −0.0750 | −0.0238 | −0.0028 |
| 0.22 | −0.0845 | −0.0288 | −0.0030 |
| 0.24 | −0.0921 | −0.0343 | −0.0031 |

Its rise is its mean move away from the gap at ±0.04 Å⁻¹, and a parabola has m/mₑ = 3.81 eV Å² × k² over that rise. These masses are the fitted series' at this one point, and the next section's average over all the warm carriers.

| Along | Rise (meV) | Mass (mₑ) |
| --- | --- | --- |
| [−2 −1 0] | 3.80 | 1.6 |
| (−0.54, 0.84, 0.00) | 1.00 | 6.1 |
| [0 −1 2] | 0.20 | flat |

The band at the electrons' edge, in eV from that edge, through k = (0, 0, 0.5):

| Distance (Å⁻¹) | Along (−0.94, −0.34, 0.01) | Along [−1 1 0] | Along [0 −1 2] |
| --- | --- | --- | --- |
| −0.24 | 0.1211 | 0.0456 | 0.0030 |
| −0.22 | 0.1064 | 0.0394 | 0.0029 |
| −0.20 | 0.0919 | 0.0334 | 0.0028 |
| −0.18 | 0.0777 | 0.0277 | 0.0025 |
| −0.16 | 0.0640 | 0.0224 | 0.0022 |
| −0.14 | 0.0510 | 0.0176 | 0.0018 |
| −0.12 | 0.0388 | 0.0132 | 0.0014 |
| −0.10 | 0.0279 | 0.0093 | 0.0011 |
| −0.08 | 0.0184 | 0.0061 | 0.0008 |
| −0.06 | 0.0106 | 0.0035 | 0.0005 |
| −0.04 | 0.0048 | 0.0016 | 0.0002 |
| −0.02 | 0.0012 | 0.0004 | 0.0001 |
| 0.00 | 0.0000 | 0.0000 | 0.0000 |
| 0.02 | 0.0012 | 0.0004 | 0.0001 |
| 0.04 | 0.0048 | 0.0016 | 0.0002 |
| 0.06 | 0.0106 | 0.0035 | 0.0005 |
| 0.08 | 0.0184 | 0.0061 | 0.0008 |
| 0.10 | 0.0279 | 0.0093 | 0.0011 |
| 0.12 | 0.0388 | 0.0132 | 0.0014 |
| 0.14 | 0.0510 | 0.0176 | 0.0018 |
| 0.16 | 0.0640 | 0.0224 | 0.0022 |
| 0.18 | 0.0777 | 0.0277 | 0.0025 |
| 0.20 | 0.0919 | 0.0334 | 0.0028 |
| 0.22 | 0.1064 | 0.0394 | 0.0029 |
| 0.24 | 0.1211 | 0.0456 | 0.0030 |

Its rises and masses are found in the same way.

| Along | Rise (meV) | Mass (mₑ) |
| --- | --- | --- |
| (−0.94, −0.34, 0.01) | 4.80 | 1.3 |
| [−1 1 0] | 1.60 | 3.8 |
| [0 −1 2] | 0.20 | flat |

### Effective masses

The mass that counts for conduction averages over every valley and band that the carriers occupy. With one time τ between collisions, σ = ne²τ/m, so the calculated σ/τ and n give the tensor 1/m without any knowledge of τ.

For holes at 300 K, BoltzTraP2 returned these densities and conductivities, with σ/τ in 10¹⁶ S/(m s):

| Fermi level into the band (eV) | Holes per cm³ | xx | xy | xz | yy | yz | zz |
| --- | --- | --- | --- | --- | --- | --- | --- |
| −0.270 | 1.06×10¹⁶ | 0.0120 | 0.0048 | −0.0001 | 0.0074 | −0.0001 | 0.0000 |
| −0.250 | 2.29×10¹⁶ | 0.0259 | 0.0105 | −0.0002 | 0.0161 | −0.0001 | 0.0001 |
| −0.230 | 4.97×10¹⁶ | 0.0562 | 0.0227 | −0.0004 | 0.0350 | −0.0003 | 0.0001 |
| −0.210 | 1.08×10¹⁷ | 0.1219 | 0.0492 | −0.0009 | 0.0758 | −0.0006 | 0.0002 |
| −0.190 | 2.33×10¹⁷ | 0.2641 | 0.1066 | −0.0019 | 0.1642 | −0.0014 | 0.0005 |
| −0.170 | 5.06×10¹⁷ | 0.5722 | 0.2311 | −0.0042 | 0.3559 | −0.0030 | 0.0011 |
| −0.150 | 1.10×10¹⁸ | 1.2393 | 0.5004 | −0.0092 | 0.7708 | −0.0064 | 0.0024 |
| −0.130 | 2.37×10¹⁸ | 2.6815 | 1.0829 | −0.0198 | 1.6680 | −0.0139 | 0.0053 |
| −0.110 | 5.12×10¹⁸ | 5.7898 | 2.3385 | −0.0427 | 3.6024 | −0.0300 | 0.0113 |
| −0.090 | 1.10×10¹⁹ | 12.4450 | 5.0282 | −0.0918 | 7.7472 | −0.0645 | 0.0242 |
| −0.070 | 2.36×10¹⁹ | 26.4966 | 10.7130 | −0.1953 | 16.5128 | −0.1373 | 0.0508 |
| −0.050 | 4.96×10¹⁹ | 55.3218 | 22.4010 | −0.4070 | 34.5554 | −0.2867 | 0.1028 |

Between those rows, the 1.0×10¹⁷ holes per cm³ of a net doping of 10¹⁷ have this σ/τ, in the same unit:

```
    0.113194     0.045706    -0.000836
    0.045706     0.070397    -0.000587
   -0.000836    -0.000587     0.000223
```

Dividing by ne²/mₑ = 0.2818, also in that unit, gives 1/m in 1/mₑ:

```
    0.40169     0.16220    -0.00297
    0.16220     0.24982    -0.00208
   -0.00297    -0.00208     0.00079
```

Its principal masses are 2.0 along [2 1 0], 6.8 along (−0.54, 0.84, 0.00) and over 30 along [0 −1 2]. The conductivity mass of grains side by side is their harmonic mean, 4.60 mₑ. The Fermi level lies 0.212 eV from the edge, inside the gap, where one parabolic band of free electrons would hold 6.91×10¹⁵ per cm³. The density-of-states mass is therefore (1.00×10¹⁷/6.91×10¹⁵)^(2/3) = 5.94 mₑ.

With four different tenths of the k-points left out of the fit, though never the two at the edges, the conductivity mass is 4.575, 4.609, 4.634 and 4.606. Its largest change, 0.035 mₑ, is taken as the error from the sampling.

For electrons at 300 K, BoltzTraP2 returned these densities and conductivities, with σ/τ in 10¹⁶ S/(m s):

| Fermi level into the band (eV) | Electrons per cm³ | xx | xy | xz | yy | yz | zz |
| --- | --- | --- | --- | --- | --- | --- | --- |
| −0.250 | 1.45×10¹⁶ | 0.0195 | 0.0048 | −0.0001 | 0.0078 | −0.0001 | 0.0000 |
| −0.230 | 3.15×10¹⁶ | 0.0423 | 0.0104 | −0.0002 | 0.0169 | −0.0001 | 0.0000 |
| −0.210 | 6.83×10¹⁶ | 0.0916 | 0.0225 | −0.0005 | 0.0366 | −0.0003 | 0.0001 |
| −0.190 | 1.48×10¹⁷ | 0.1985 | 0.0487 | −0.0012 | 0.0794 | −0.0006 | 0.0002 |
| −0.170 | 3.21×10¹⁷ | 0.4301 | 0.1054 | −0.0025 | 0.1721 | −0.0012 | 0.0005 |
| −0.150 | 6.95×10¹⁷ | 0.9316 | 0.2282 | −0.0054 | 0.3726 | −0.0026 | 0.0011 |
| −0.130 | 1.50×10¹⁸ | 2.0159 | 0.4935 | −0.0117 | 0.8058 | −0.0057 | 0.0023 |
| −0.110 | 3.25×10¹⁸ | 4.3533 | 1.0643 | −0.0253 | 1.7381 | −0.0123 | 0.0050 |
| −0.090 | 7.00×10¹⁸ | 9.3603 | 2.2814 | −0.0544 | 3.7286 | −0.0264 | 0.0107 |
| −0.070 | 1.49×10¹⁹ | 19.9440 | 4.8294 | −0.1160 | 7.9053 | −0.0561 | 0.0223 |
| −0.050 | 3.14×10¹⁹ | 41.7135 | 9.9631 | −0.2427 | 16.3628 | −0.1161 | 0.0448 |
| −0.030 | 6.40×10¹⁹ | 84.1946 | 19.5532 | −0.4897 | 32.3323 | −0.2299 | 0.0834 |

Between those rows, the 1.0×10¹⁷ electrons per cm³ of a net doping of 10¹⁷ have this σ/τ, in the same unit:

```
    0.134052     0.032856    -0.000780
    0.032856     0.053627    -0.000380
   -0.000780    -0.000380     0.000156
```

Dividing by ne²/mₑ = 0.2818, also in that unit, gives 1/m in 1/mₑ:

```
    0.47571     0.11660    -0.00277
    0.11660     0.19031    -0.00135
   -0.00277    -0.00135     0.00055
```

Its principal masses are 1.9 along (0.94, 0.34, −0.01), 6.7 along [−1 1 0] and over 30 along [0 −1 2]. The conductivity mass of grains side by side is their harmonic mean, 4.50 mₑ. The Fermi level lies 0.200 eV from the edge, inside the gap, where one parabolic band of free electrons would hold 1.09×10¹⁶ per cm³. The density-of-states mass is therefore (1.00×10¹⁷/1.09×10¹⁶)^(2/3) = 4.38 mₑ.

With four different tenths of the k-points left out of the fit, though never the two at the edges, the conductivity mass is 4.503, 4.507, 4.523 and 4.507. Its largest change, 0.023 mₑ, is taken as the error from the sampling. BoltzTraP2's four fits and sums, for both carriers, took 7 s on 4 CPUs (AMD EPYC).

Hotter carriers reach further from the edge, where a band is no longer a parabola and other valleys begin:

| Carriers | T (K) | Lightest | Middle | Heaviest | Conductivity mass | Density-of-states mass |
| --- | --- | --- | --- | --- | --- | --- |
| holes | 300 | 1.98 | 6.82 | over 30 | 4.60 | 5.94 |
| holes | 600 | 3.10 | 10.7 | over 30 | 7.20 | 4.95 |
| holes | 900 | 4.37 | 14.9 | over 30 | 10.1 | 4.20 |
| electrons | 300 | 1.93 | 6.72 | over 30 | 4.50 | 4.38 |
| electrons | 600 | 2.60 | 10.6 | over 30 | 6.26 | 3.65 |
| electrons | 900 | 3.33 | 14.9 | over 30 | 8.17 | 3.16 |

### The undoped crystal

A band holds carriers as N = 2(m kT/2πħ²)^(3/2) levels at its edge would, with m the density-of-states mass above. Heat then excites nᵢ = √(N_c N_v) exp(−E_g/2kT) of each kind. The gap is 1.404 + 1.708 = 3.112 eV, with the correction from the dielectric-dependent hybrid of r²SCAN, and is kept at its value for atoms at rest. Hybrids differ in how much exact exchange they mix in, and so in the gap. In the calculation of this polymorph's optics, HSE06 widens it by 2.117 − 1.397 = 0.720 eV. That would multiply nᵢ at 300 K by exp((1.708 − 0.720) eV/2kT), which is about 2.0×10⁸, and shows how uncertain nᵢ is.

| T (K) | N_c (per cm³) | N_v (per cm³) | E_g/2kT | nᵢ (per cm³) | Fermi level above the valence top (eV) |
| --- | --- | --- | --- | --- | --- |
| 300 | 2.30×10²⁰ | 3.63×10²⁰ | 60.18 | 2.11×10⁻⁶ | 1.562 |
| 600 | 4.95×10²⁰ | 7.81×10²⁰ | 30.09 | 5.32×10⁷ | 1.568 |
| 900 | 7.31×10²⁰ | 1.12×10²¹ | 20.06 | 1.76×10¹² | 1.572 |

### Limits

A mass's error bar is its largest change when a tenth of the k-points is left out of the fit. That covers the sampling alone, and not the functional or the model. The calculation of S44's vibrations gave no static permittivity, so its carriers' coupling to them isn't given. Spin–orbit coupling is left out of S44, though heavy elements make up much of a band edge in the run that relaxed the cell, so that side's mass is uncertain. No Boltzmann mobility is given for holes. The holes' conductivity mass is over 3 electron masses, so they would go only about an atomic spacing between collisions, and band transport doesn't describe them. No Boltzmann mobility is given for electrons. The electrons' conductivity mass is over 3 electron masses, so they would go only about an atomic spacing between collisions, and band transport doesn't describe them. Whether the crystal can be doped is a question for its defects.
